# Polymorphs under pressure: Hf8GaMo4, polymorph F3

DFT here is VASP in r²SCAN+rVV10.

Hf8GaMo4 is treated as an alloy, with no charges.

## The polymorphs of Hf8GaMo4 under pressure

Pressure favours the denser polymorph, since its free energy rises at a rate equal to its volume. All are counted from F3, which has the lowest free energy at 300 K among those calculated in DFT, though it need not have the lowest static energy. To first order, one that lies ΔF above it and differs in volume by ΔV overtakes it at P = −ΔF/ΔV, where one GPa times one Å³ is 6.2415 meV. The static energy ΔE gives a second estimate, without vibrations or the orderings' entropy.

No new runs are needed for this. A static energy is that of the polymorph's lowest state, as it was relaxed for the ranking in r²SCAN+rVV10, with no spin–orbit coupling, and a volume is the mean over its states by their shares at 300 K. The free energies are those of the polymorphs' ranking, which adds the learned potential's harmonic vibrations and the orderings' entropy to DFT's energies. A relaxation settles a volume only roughly, so a ΔV within a chosen 0.5%, here 0.096 Å³/atom, is taken to leave the crossing unresolved.

| polymorph | volume (Å³/atom) | ΔV (Å³/atom) | ΔF at 300 K (meV/atom) | static ΔE (meV/atom) | crossing at 300 K (GPa) | static crossing (GPa) |
| --- | --- | --- | --- | --- | --- | --- |
| F3 | 19.240 | 0.000 | 0.00 | 0.00 | — | — |
| S5 | 19.140 | -0.100 | +1.86 | +1.37 | 2.98 | 2.19 |
| F1 | 19.593 | +0.353 | +7.06 | +2.38 | none | none |
| F2 | 19.032 | -0.208 | +9.67 | +7.55 | 7.45 | 5.82 |

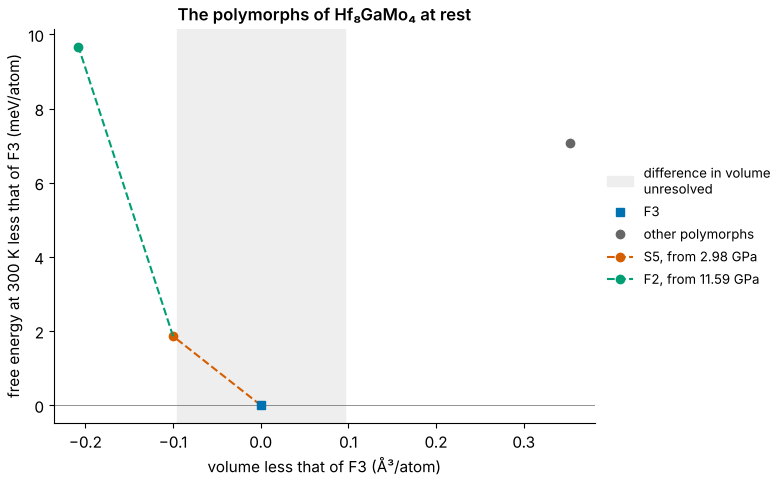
Each polymorph's free energy at 300 K against its static volume, both counted from those of F3. Pressure favours the points to the left. A dashed line leads to each polymorph that takes over, and its steepness is proportional to the pressure at which it does.

First order neglects that two polymorphs may compress differently, so it holds only at a pressure that is small beside the bulk modulus. That of F3 is 146.0 GPa, and the order is followed to a fifth of it, 29.2 GPa. At 300 K, S5 takes over from F3 at 1.86/(0.100 × 6.2415) = 2.98 GPa. Moving their difference in volume by 0.096 either way makes that 1.52 to above 29.2 GPa, and each meV per atom of error in their free energies moves it by 1.60 GPa. At 300 K, F2 takes over from S5 at 7.81/(0.108 × 6.2415) = 11.59 GPa. Moving their difference in volume by 0.096 either way makes that 6.13 to above 29.2 GPa, and each meV per atom of error in their free energies moves it by 1.48 GPa.

### How far to trust it

The thermal terms are the learned potential's and harmonic, which is poor for a polymorph with soft modes, and nothing here measures their error. The volumes are static ones at rest, so thermal expansion is left out. Only polymorphs that were calculated in DFT are compared, so a denser one that is high at rest would be missed, and so would decomposition into other compounds.
